# Raman spectrum: Na5SbO, polymorph S1

The nominal charges in Na5SbO are Na +1, Sb -3 and O -2.

## The Raman tensors

A vibration scatters light if it changes the polarisability. The modes are from r²SCAN+rVV10. Third-order perturbation theory in r²SCAN, in our DFT code, gives how a shift of each atom changes the cell's polarisability. It bounds its own error by the change between its k-meshes and by a sum rule.

It returned these slopes of the polarisability in Å², for a shift of each atom along each axis, and 0.816 Å² as the bound on any one's error. They were then made to sum to zero over the atoms, and averaged over the symmetry.

| Atom | Shift | xx | yy | zz | yz | xz | xy |
| --- | --- | --- | --- | --- | --- | --- | --- |
| O1 | x | -1.8856 | -6.3647 | -0.9891 | 0.0000 | -0.6410 | 0.0000 |
| O1 | y | 0.0000 | 0.0000 | 0.0000 | -1.5867 | 0.0000 | -1.7927 |
| O1 | z | 0.7130 | -1.1159 | -2.7300 | 0.0000 | 1.8714 | 0.0000 |
| O2 | x | 1.8856 | 6.3647 | 0.9891 | 0.0000 | -0.6410 | 0.0000 |
| O2 | y | 0.0000 | 0.0000 | 0.0000 | -1.5867 | 0.0000 | 1.7927 |
| O2 | z | 0.7130 | -1.1159 | -2.7300 | 0.0000 | -1.8714 | 0.0000 |
| O3 | x | 1.8856 | 6.3647 | 0.9891 | 0.0000 | 0.6410 | 0.0000 |
| O3 | y | 0.0000 | 0.0000 | 0.0000 | 1.5867 | 0.0000 | 1.7927 |
| O3 | z | -0.7130 | 1.1159 | 2.7300 | 0.0000 | -1.8714 | 0.0000 |
| O4 | x | -1.8856 | -6.3647 | -0.9891 | 0.0000 | 0.6410 | 0.0000 |
| O4 | y | 0.0000 | 0.0000 | 0.0000 | 1.5867 | 0.0000 | -1.7927 |
| O4 | z | -0.7130 | 1.1159 | 2.7300 | 0.0000 | 1.8714 | 0.0000 |
| Na1 | x | -0.4444 | 0.2067 | -0.3629 | -3.0876 | 0.0245 | 0.3793 |
| Na1 | y | 1.4008 | -5.9216 | 0.5299 | 0.1435 | -3.1456 | -0.0999 |
| Na1 | z | 1.0649 | 1.7710 | 0.4676 | -2.4455 | -1.3253 | -2.6919 |
| Na2 | x | -0.4444 | 0.2067 | -0.3629 | 3.0876 | -0.0245 | 0.3793 |
| Na2 | y | 1.4008 | -5.9216 | 0.5299 | -0.1435 | 3.1456 | -0.0999 |
| Na2 | z | -1.0649 | -1.7710 | -0.4676 | -2.4455 | -1.3253 | 2.6919 |
| Na3 | x | 0.4444 | -0.2067 | 0.3629 | 3.0876 | -0.0245 | -0.3793 |
| Na3 | y | -1.4008 | 5.9216 | -0.5299 | -0.1435 | 3.1456 | 0.0999 |
| Na3 | z | -1.0649 | -1.7710 | -0.4676 | 2.4455 | 1.3253 | 2.6919 |
| Na4 | x | 0.4444 | -0.2067 | 0.3629 | -3.0876 | 0.0245 | -0.3793 |
| Na4 | y | -1.4008 | 5.9216 | -0.5299 | 0.1435 | -3.1456 | 0.0999 |
| Na4 | z | 1.0649 | 1.7710 | 0.4676 | 2.4455 | 1.3253 | -2.6919 |
| Na5 | x | -1.3371 | -3.3591 | -1.9237 | 0.2595 | 0.8352 | -2.2346 |
| Na5 | y | -1.7526 | -1.0859 | 5.4181 | -0.4356 | -0.0659 | -0.4067 |
| Na5 | z | 1.5386 | -2.3392 | 6.1738 | 1.8830 | 0.0633 | 0.0952 |
| Na6 | x | -1.3371 | -3.3591 | -1.9237 | 0.2595 | -0.8352 | 2.2346 |
| Na6 | y | 1.7526 | 1.0859 | -5.4181 | 0.4356 | -0.0659 | -0.4067 |
| Na6 | z | -1.5386 | 2.3392 | -6.1738 | -1.8830 | 0.0633 | 0.0952 |
| Na7 | x | 1.3371 | 3.3591 | 1.9237 | -0.2595 | -0.8352 | 2.2346 |
| Na7 | y | 1.7526 | 1.0859 | -5.4181 | 0.4356 | 0.0659 | 0.4067 |
| Na7 | z | -1.5386 | 2.3392 | -6.1738 | -1.8830 | -0.0633 | -0.0952 |
| Na8 | x | 1.3371 | 3.3591 | 1.9237 | -0.2595 | 0.8352 | -2.2346 |
| Na8 | y | -1.7526 | -1.0859 | 5.4181 | -0.4356 | 0.0659 | 0.4067 |
| Na8 | z | 1.5386 | -2.3392 | 6.1738 | 1.8830 | -0.0633 | -0.0952 |
| Na9 | x | 1.3371 | 3.3591 | 1.9237 | 0.2595 | 0.8352 | 2.2346 |
| Na9 | y | 1.7526 | 1.0859 | -5.4181 | -0.4356 | -0.0659 | 0.4067 |
| Na9 | z | 1.5386 | -2.3392 | 6.1738 | -1.8830 | -0.0633 | 0.0952 |
| Na10 | x | -6.6200 | -1.6561 | -6.1045 | 0.0000 | 2.2207 | 0.0000 |
| Na10 | y | 0.0000 | 0.0000 | 0.0000 | -2.1469 | 0.0000 | 1.6291 |
| Na10 | z | 2.7996 | 0.4718 | -3.2846 | 0.0000 | -3.1487 | 0.0000 |
| Na11 | x | 6.6200 | 1.6561 | 6.1045 | 0.0000 | 2.2207 | 0.0000 |
| Na11 | y | 0.0000 | 0.0000 | 0.0000 | -2.1469 | 0.0000 | -1.6291 |
| Na11 | z | 2.7996 | 0.4718 | -3.2846 | 0.0000 | 3.1487 | 0.0000 |
| Na12 | x | -1.3371 | -3.3591 | -1.9237 | -0.2595 | 0.8352 | 2.2346 |
| Na12 | y | 1.7526 | 1.0859 | -5.4181 | -0.4356 | 0.0659 | -0.4067 |
| Na12 | z | 1.5386 | -2.3392 | 6.1738 | -1.8830 | 0.0633 | -0.0952 |
| Na13 | x | -1.3371 | -3.3591 | -1.9237 | -0.2595 | -0.8352 | -2.2346 |
| Na13 | y | -1.7526 | -1.0859 | 5.4181 | 0.4356 | 0.0659 | -0.4067 |
| Na13 | z | -1.5386 | 2.3392 | -6.1738 | 1.8830 | 0.0633 | -0.0952 |
| Na14 | x | 6.6200 | 1.6561 | 6.1045 | 0.0000 | -2.2207 | 0.0000 |
| Na14 | y | 0.0000 | 0.0000 | 0.0000 | 2.1469 | 0.0000 | -1.6291 |
| Na14 | z | -2.7996 | -0.4718 | 3.2846 | 0.0000 | 3.1487 | 0.0000 |
| Na15 | x | -6.6200 | -1.6561 | -6.1045 | 0.0000 | -2.2207 | 0.0000 |
| Na15 | y | 0.0000 | 0.0000 | 0.0000 | 2.1469 | 0.0000 | 1.6291 |
| Na15 | z | -2.7996 | -0.4718 | 3.2846 | 0.0000 | -3.1487 | 0.0000 |
| Na16 | x | 1.3371 | 3.3591 | 1.9237 | 0.2595 | -0.8352 | -2.2346 |
| Na16 | y | -1.7526 | -1.0859 | 5.4181 | 0.4356 | -0.0659 | 0.4067 |
| Na16 | z | -1.5386 | 2.3392 | -6.1738 | 1.8830 | -0.0633 | 0.0952 |
| Na17 | x | -0.4444 | 0.2067 | -0.3629 | 3.0876 | 0.0245 | -0.3793 |
| Na17 | y | -1.4008 | 5.9216 | -0.5299 | 0.1435 | 3.1456 | -0.0999 |
| Na17 | z | 1.0649 | 1.7710 | 0.4676 | 2.4455 | -1.3253 | 2.6919 |
| Na18 | x | -0.4444 | 0.2067 | -0.3629 | -3.0876 | -0.0245 | -0.3793 |
| Na18 | y | -1.4008 | 5.9216 | -0.5299 | -0.1435 | -3.1456 | -0.0999 |
| Na18 | z | -1.0649 | -1.7710 | -0.4676 | 2.4455 | -1.3253 | -2.6919 |
| Na19 | x | 0.4444 | -0.2067 | 0.3629 | -3.0876 | -0.0245 | 0.3793 |
| Na19 | y | 1.4008 | -5.9216 | 0.5299 | -0.1435 | -3.1456 | 0.0999 |
| Na19 | z | -1.0649 | -1.7710 | -0.4676 | -2.4455 | 1.3253 | -2.6919 |
| Na20 | x | 0.4444 | -0.2067 | 0.3629 | 3.0876 | 0.0245 | 0.3793 |
| Na20 | y | 1.4008 | -5.9216 | 0.5299 | 0.1435 | 3.1456 | 0.0999 |
| Na20 | z | 1.0649 | 1.7710 | 0.4676 | -2.4455 | 1.3253 | 2.6919 |
| Sb1 | x | -5.3834 | -6.3449 | -5.4265 | 0.0000 | -0.2228 | 0.0000 |
| Sb1 | y | 0.0000 | 0.0000 | 0.0000 | 6.7735 | 0.0000 | -1.1055 |
| Sb1 | z | 2.4188 | 2.5782 | -4.9444 | 0.0000 | -3.5681 | 0.0000 |
| Sb2 | x | -5.3834 | -6.3449 | -5.4265 | 0.0000 | 0.2228 | 0.0000 |
| Sb2 | y | 0.0000 | 0.0000 | 0.0000 | -6.7735 | 0.0000 | -1.1055 |
| Sb2 | z | -2.4188 | -2.5782 | 4.9444 | 0.0000 | -3.5681 | 0.0000 |
| Sb3 | x | 5.3834 | 6.3449 | 5.4265 | 0.0000 | 0.2228 | 0.0000 |
| Sb3 | y | 0.0000 | 0.0000 | 0.0000 | -6.7735 | 0.0000 | 1.1055 |
| Sb3 | z | -2.4188 | -2.5782 | 4.9444 | 0.0000 | 3.5681 | 0.0000 |
| Sb4 | x | 5.3834 | 6.3449 | 5.4265 | 0.0000 | -0.2228 | 0.0000 |
| Sb4 | y | 0.0000 | 0.0000 | 0.0000 | 6.7735 | 0.0000 | 1.1055 |
| Sb4 | z | 2.4188 | 2.5782 | -4.9444 | 0.0000 | 3.5681 | 0.0000 |

Summing over the atoms with a mode's eigenvector, over the roots of the masses, gives its Raman tensor, in Å²/√amu. A degenerate mode has one for each partner.

| cm⁻¹ | Symmetry | xx | yy | zz | yz | xz | xy |
| --- | --- | --- | --- | --- | --- | --- | --- |
| 41.0 | Ag | -0.135 | 0.562 | 0.011 | 0.000 | 0.000 | 0.000 |
| 51.7 | B1g | 0.000 | 0.000 | 0.000 | 0.000 | 0.000 | -0.121 |
| 60.3 | B2g | 0.000 | 0.000 | 0.000 | 0.000 | 0.255 | 0.000 |
| 75.2 | B3g | 0.000 | 0.000 | 0.000 | 0.155 | 0.000 | 0.000 |
| 75.5 | Ag | -0.158 | -0.449 | 0.968 | 0.000 | 0.000 | 0.000 |
| 75.8 | B1g | 0.000 | 0.000 | 0.000 | 0.000 | 0.000 | 0.423 |
| 76.8 | B3g | 0.000 | 0.000 | 0.000 | 0.903 | 0.000 | 0.000 |
| 79.5 | B2g | 0.000 | 0.000 | 0.000 | 0.000 | 0.095 | 0.000 |
| 91.3 | Ag | -0.670 | -0.018 | 0.415 | 0.000 | 0.000 | 0.000 |
| 98.5 | Ag | -1.466 | -1.231 | -1.189 | 0.000 | 0.000 | 0.000 |
| 99.3 | B2g | 0.000 | 0.000 | 0.000 | 0.000 | -0.598 | 0.000 |
| 101.9 | B1g | 0.000 | 0.000 | 0.000 | 0.000 | 0.000 | 0.315 |
| 102.5 | B3g | 0.000 | 0.000 | 0.000 | -0.175 | 0.000 | 0.000 |
| 113.5 | B2g | 0.000 | 0.000 | 0.000 | 0.000 | -0.356 | 0.000 |
| 119.8 | B1g | 0.000 | 0.000 | 0.000 | 0.000 | 0.000 | -0.448 |
| 121.0 | B3g | 0.000 | 0.000 | 0.000 | -0.674 | 0.000 | 0.000 |
| 132.5 | B1g | 0.000 | 0.000 | 0.000 | 0.000 | 0.000 | 0.105 |
| 140.4 | B2g | 0.000 | 0.000 | 0.000 | 0.000 | 1.551 | 0.000 |
| 142.0 | Ag | -1.879 | 0.982 | -1.723 | 0.000 | 0.000 | 0.000 |
| 148.2 | Ag | -0.953 | 0.933 | -1.141 | 0.000 | 0.000 | 0.000 |
| 159.6 | B1g | 0.000 | 0.000 | 0.000 | 0.000 | 0.000 | -0.685 |
| 171.3 | B2g | 0.000 | 0.000 | 0.000 | 0.000 | 1.110 | 0.000 |
| 176.3 | Ag | -0.951 | -2.234 | 3.641 | 0.000 | 0.000 | 0.000 |
| 180.0 | B3g | 0.000 | 0.000 | 0.000 | 0.182 | 0.000 | 0.000 |
| 185.3 | B3g | 0.000 | 0.000 | 0.000 | -1.039 | 0.000 | 0.000 |
| 198.8 | Ag | 2.266 | 1.832 | 0.968 | 0.000 | 0.000 | 0.000 |
| 205.9 | B1g | 0.000 | 0.000 | 0.000 | 0.000 | 0.000 | 1.403 |
| 210.2 | B3g | 0.000 | 0.000 | 0.000 | 2.522 | 0.000 | 0.000 |
| 211.2 | B2g | 0.000 | 0.000 | 0.000 | 0.000 | -0.974 | 0.000 |
| 213.6 | B1g | 0.000 | 0.000 | 0.000 | 0.000 | 0.000 | 1.507 |
| 221.2 | B2g | 0.000 | 0.000 | 0.000 | 0.000 | -0.889 | 0.000 |
| 233.1 | Ag | -0.173 | -2.751 | -3.116 | 0.000 | 0.000 | 0.000 |
| 243.5 | B3g | 0.000 | 0.000 | 0.000 | -0.714 | 0.000 | 0.000 |
| 247.4 | B2g | 0.000 | 0.000 | 0.000 | 0.000 | 0.186 | 0.000 |
| 259.1 | Ag | -1.270 | 0.546 | -2.162 | 0.000 | 0.000 | 0.000 |
| 283.3 | B2g | 0.000 | 0.000 | 0.000 | 0.000 | 0.018 | 0.000 |
| 294.3 | Ag | -0.118 | 3.249 | 0.352 | 0.000 | 0.000 | 0.000 |
| 315.9 | B2g | 0.000 | 0.000 | 0.000 | 0.000 | 0.158 | 0.000 |
| 342.4 | B3g | 0.000 | 0.000 | 0.000 | 0.599 | 0.000 | 0.000 |
| 356.1 | B1g | 0.000 | 0.000 | 0.000 | 0.000 | 0.000 | 0.682 |
| 362.5 | Ag | 0.189 | 1.187 | -1.316 | 0.000 | 0.000 | 0.000 |
| 385.9 | B2g | 0.000 | 0.000 | 0.000 | 0.000 | 1.512 | 0.000 |

## The lines of a powder

A powder sees only a tensor's mean a and its anisotropy γ, summed in squares over any partners. The activity, here for each primitive cell, is 45a² + 7γ², and the depolarisation ratio is 3γ²/(45a² + 4γ²), which is 0.75 unless the mode keeps the whole symmetry. For the strongest line, at 99 cm⁻¹ (Ag), a² = 1.6775 and γ² = 0.0670 Å⁴/amu, so 45a² + 7γ² = 75.95. A line's area is the activity times (ν₀ − ν)⁴ (n + 1)/ν, where ν₀ is the laser's 18,797 cm⁻¹ and n is the mode's occupation, here 1.656 at 300 K. As the share of the light that is sent straight back, this line's is 245 × 10⁻⁹ per cm and steradian.

| cm⁻¹ | Symmetry | a² | γ² | Activity (Å⁴/amu) | Depolarisation | Area (strongest = 100) | Kinetic energy and motion |
| --- | --- | --- | --- | --- | --- | --- | --- |
| 41.0 | Ag | 0.0214 | 0.405 | 3.79 | 0.47 | 25.7 | Na 48%, Sb 45% |
| 51.7 | B1g | 0 | 0.0441 | 0.309 | 0.75 | 1.3 | Na 48%, Sb 45% |
| 60.3 | B2g | 0 | 0.195 | 1.36 | 0.75 | 4.4 | Sb 57%, Na 43% |
| 75.2 | B3g | 0 | 0.0722 | 0.505 | 0.75 | 1.1 | Na 96% |
| 75.5 | Ag | 0.0145 | 1.68 | 12.4 | 0.68 | 26.5 | Na 89% |
| 75.8 | B1g | 0 | 0.538 | 3.77 | 0.75 | 8.0 | Na 96% |
| 76.8 | B3g | 0 | 2.45 | 17.1 | 0.75 | 35.5 | Sb 64%, Na 35% |
| 79.5 | B2g | 0 | 0.0271 | 0.190 | 0.75 | 0.4 | Sb 88% |
| 91.3 | Ag | 0.0083 | 0.896 | 6.65 | 0.68 | 10.1 | Sb 95% |
| 98.5 | Ag | 1.68 | 0.0670 | 76.0 | 0.00 | 100.0 | Sb 49%, Na 45% |
| 99.3 | B2g | 0 | 1.07 | 7.50 | 0.75 | 9.7 | Na 61%, Sb 38% |
| 101.9 | B1g | 0 | 0.298 | 2.09 | 0.75 | 2.6 | Na 79%, Sb 20% |
| 102.5 | B3g | 0 | 0.0919 | 0.643 | 0.75 | 0.8 | Na 85%, Sb 15% |
| 113.5 | B2g | 0 | 0.381 | 2.67 | 0.75 | 2.7 | Na 73%, O 16% |
| 119.8 | B1g | 0 | 0.603 | 4.22 | 0.75 | 3.9 | Na 77%, Sb 21% |
| 121.0 | B3g | 0 | 1.36 | 9.53 | 0.75 | 8.7 | Na 84%, Sb 15% |
| 132.5 | B1g | 0 | 0.0333 | 0.233 | 0.75 | 0.2 | Na 95% |
| 140.4 | B2g | 0 | 7.22 | 50.5 | 0.75 | 35.5 | Na 95% |
| 142.0 | Ag | 0.763 | 7.77 | 88.7 | 0.36 | 61.2 | Na 98% |
| 148.2 | Ag | 0.150 | 3.95 | 34.4 | 0.53 | 22.0 | Na 96% |
| 159.6 | B1g | 0 | 1.41 | 9.86 | 0.75 | 5.6 | Na 92% |
| 171.3 | B2g | 0 | 3.70 | 25.9 | 0.75 | 13.0 | Na 99% |
| 176.3 | Ag | 0.0231 | 28.6 | 201 | 0.74 | 96.1 | Na 96% |
| 180.0 | B3g | 0 | 0.0991 | 0.694 | 0.75 | 0.3 | Na 94% |
| 185.3 | B3g | 0 | 3.24 | 22.7 | 0.75 | 10.0 | Na 100% |
| 198.8 | Ag | 2.85 | 1.31 | 137 | 0.03 | 53.8 | Na 92% |
| 205.9 | B1g | 0 | 5.90 | 41.3 | 0.75 | 15.3 | Na 98% |
| 210.2 | B3g | 0 | 19.1 | 134 | 0.75 | 47.7 | Na 96% |
| 211.2 | B2g | 0 | 2.85 | 19.9 | 0.75 | 7.1 | Na 97% |
| 213.6 | B1g | 0 | 6.81 | 47.7 | 0.75 | 16.6 | Na 100% |
| 221.2 | B2g | 0 | 2.37 | 16.6 | 0.75 | 5.5 | Na 92% |
| 233.1 | Ag | 4.05 | 7.72 | 236 | 0.11 | 71.5 | Na 94% |
| 243.5 | B3g | 0 | 1.53 | 10.7 | 0.75 | 3.0 | Na 89% |
| 247.4 | B2g | 0 | 0.103 | 0.724 | 0.75 | 0.2 | Na 99% |
| 259.1 | Ag | 0.925 | 5.71 | 81.6 | 0.27 | 20.9 | Na 78%, O 22%; stretches Na–O |
| 283.3 | B2g | 0 | 0.0009 | 0.0065 | 0.75 | 0.0 | Na 98% |
| 294.3 | Ag | 1.35 | 9.97 | 130 | 0.30 | 27.4 | O 61%, Na 39%; stretches Na–O |
| 315.9 | B2g | 0 | 0.0747 | 0.523 | 0.75 | 0.1 | O 93%; stretches Na–O |
| 342.4 | B3g | 0 | 1.08 | 7.54 | 0.75 | 1.3 | O 78%, Na 22%; stretches Na–O |
| 356.1 | B1g | 0 | 1.39 | 9.76 | 0.75 | 1.5 | O 85%; stretches Na–O |
| 362.5 | Ag | 0.0004 | 4.76 | 33.4 | 0.75 | 5.2 | O 80%, Na 20%; stretches Na–O |
| 385.9 | B2g | 0 | 6.86 | 48.0 | 0.75 | 6.8 | O 76%, Na 24%; stretches Na–O |

The Raman tensors are static ones, which hold for a laser well below the crystal's electronic transitions. On its k-mesh, r²SCAN+rVV10 gives 1.35 eV for both the gap and the smallest direct gap. The r²SCAN run for the field gives a gap of 1.38 eV on its own mesh. HSE06 gives 1.47 eV, on the mesh of its run in a field. The laser's 2.33 eV is above every gap calculated here, so the crystal is likely to absorb the light and scatter it resonantly.

These gaps are only a guide to where absorption starts, since semilocal functionals tend to make gaps too small, a k-mesh can miss the band edges, and excitons are left out. The modes' frequencies and symmetries don't depend on the laser, but the strengths are those of scattering far from resonance, and a spectrum measured with this laser may have different ones.

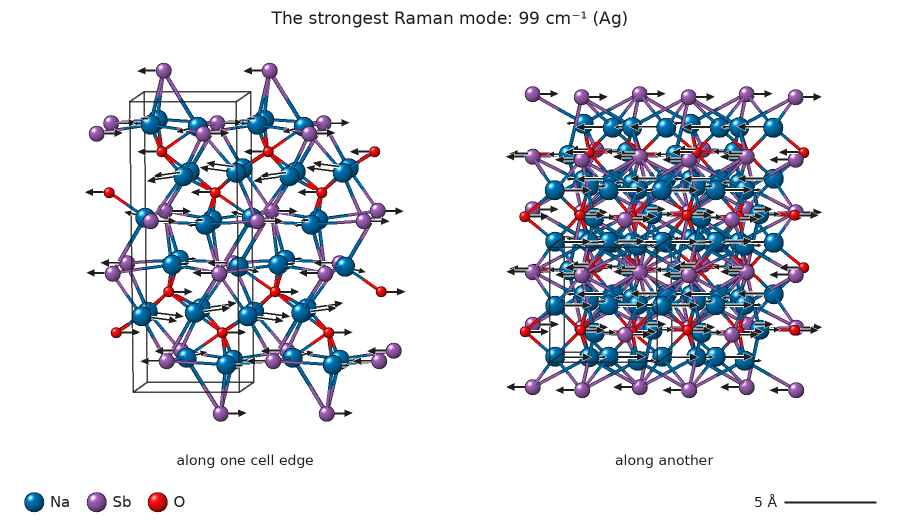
The strongest Raman mode of polymorph S1 of Na5SbO, at 99 cm⁻¹ (Ag). Its kinetic energy and motion: Sb 49%, Na 45%. The arrows give the atoms' displacements, much enlarged and seen along two edges of the cell. Those under 15% of the largest are left out.

With each line a Lorentzian of 6 cm⁻¹, an assumed width, the spectrum's peaks are as follows, in % of the tallest.

| cm⁻¹ | Height |
| --- | --- |
| 41 | 23.6 |
| 51 | 4.9 |
| 60 | 7.7 |
| 76 | 62.4 |
| 98 | 100.0 |
| 114 | 10.1 |
| 121 | 15.7 |
| 142 | 84.7 |
| 160 | 12.9 |
| 176 | 90.7 |
| 199 | 55.7 |
| 210 | 63.8 |
| 233 | 65.3 |
| 259 | 20.0 |
| 294 | 24.6 |
| 342 | 1.6 |
| 362 | 5.1 |
| 386 | 6.2 |

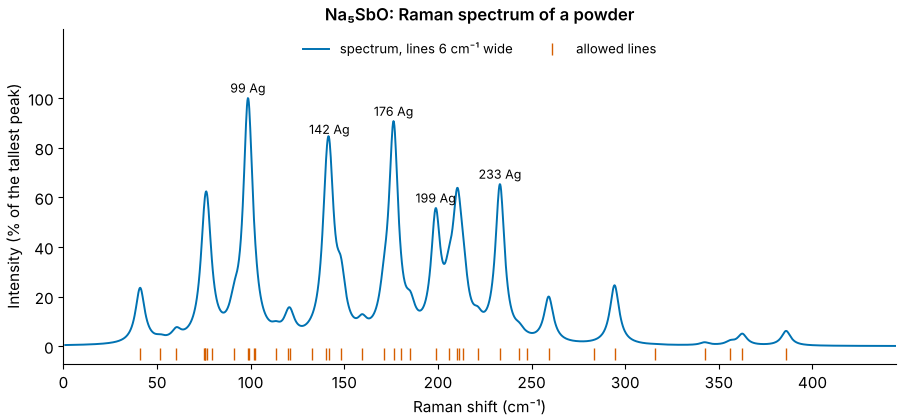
The Stokes Raman spectrum of a powder of polymorph S1 of Na5SbO, for a laser at 532 nm and 300 K, with resonance left out, with an assumed width of 6 cm⁻¹. The ticks mark every real line that symmetry allows.

## Error bars

The program's bound of 0.816 Å² is 12% of the largest slope, 6.77 Å². An area goes as a slope's square, so the strongest lines' areas are within about 25%, and weak lines' less well.

The error bars are numerical, and rounded up. They leave out the functional's own error, which is usually the larger, and all effects of temperature.

```
Our DFT code, r²SCAN, the Raman tensors by third-order perturbation theory: 28 atoms (Pnma at rest), 4×4×2 k-points, 500 eV, 9.0 min on one NVIDIA GB200 GPU
```

## Limits

The polarisability is the static one. Widths are assumed, and overtones and longitudinal lines are left out.
